# Isotope shifts of the vibrations: GdTlSnS4, polymorph S1

The nominal charges in GdTlSnS4 are Gd +3, Tl +1, Sn +4 and S -2.

The modes are from r²SCAN+rVV10 with a Hubbard U of 3.8 eV on Gd, in our DFT code. The log of the vibrations tells of the spins and the U.

Changing an isotope changes the masses and leaves the force constants alone, so the shifts show which atoms each line belongs to. The dynamical matrix was built again from the force constants that were calculated for the vibrations at Γ, with each of the elements below in turn given another mass, and modes were paired by the overlap of their eigenvectors. A star marks a pair whose squared overlap is under 0.7, where the new mass mixes neighbouring modes and the shift means little. The masses are physical constants.

| Element | Usual mass (amu) | Substituted mass (amu) |
| --- | --- | --- |
| S | 32.060 | 33.968 |
| Sn | 118.710 | 123.905 |

| cm⁻¹ | Symmetry | S's share (%), and shift with ³⁴S (cm⁻¹) | Sn's share (%), and shift with ¹²⁴Sn (cm⁻¹) |
| --- | --- | --- | --- |
| 16.2 | B2 | 13, -0.06 | 15, -0.05 |
| 21.4 | A2 | 6, -0.04 | 5, -0.02 |
| 24.8 | A1 | 18, -0.13 | 14, -0.08 |
| 27.7 | B1 | 12, -0.10 | 8, -0.05 |
| 31.6 | B1 | 3, -0.03 | 3, -0.02 |
| 32.7 | A2 | 0, 0.00 | 0, 0.00 |
| 34.4 | A1 | 7, -0.07 | 9, -0.07 |
| 40.7 | B2 | 5, -0.06 | 4, -0.04 |
| 44.0 | A1 | 9, -0.11 | 7, -0.06 |
| 45.6 | B2 | 10, -0.14 | 7, -0.07 |
| 46.2 | A2 | 22, -0.30 | 62, -0.61 |
| 51.7 | B1 | 19, -0.29 | 68, -0.75 |
| 51.8 | B2 | 15, -0.23 | 17, -0.19 |
| 52.9 | A1 | 8, -0.12 | 15, -0.17 |
| 58.7 | B2 | 11, -0.19 | 8, -0.10 |
| 63.8 | A1 | 23, -0.45 | 39, -0.54 |
| 64.3 | A2 | 22, -0.43 | 37, -0.53 |
| 68.9 | A1 | 28, -0.57 | 16, -0.24 |
| 73.1 | A2 | 19, -0.42 | 51, -0.77 |
| 73.3 | B2 | 23, -0.49 | 50, -0.79 |
| 76.9 | A1 | 25, -0.56 | 29, -0.47 |
| 77.4 | B1 | 17, -0.40 | 51, -0.85 |
| 78.5 | A2 | 14, -0.33 | 2, -0.03 |
| 85.5 | B1 | 17, -0.44 | 7, -0.11 |
| 85.8 | A1 | 28, -0.71 | 32, -0.58 |
| 86.3 | B2 | 25, -0.63 | 38, -0.71 |
| 91.7 | B2 | 34, -0.93 | 41, -0.82 |
| 97.1 | A1 | 29, -0.83 | 9, -0.20 |
| 110.0 | B1 | 91, -2.84 | 3, -0.07 |
| 110.4 | B2 | 31, -1.13 | 18, -0.43 |
| 110.7 | A1 | 57, -1.89 | 31, -0.74 |
| 113.4 | A2 | 92, -2.98 | 3, -0.07 |
| 118.1 | B2 | 60, -1.93 | 21, -0.55 |
| 119.1 | A1 | 44, -1.43 | 24, -0.59 |
| 122.3 | B2 | 41, -1.43 | 22, -0.54 |
| 129.1 | B2 | 13, -0.48 | 9, -0.24 |
| 132.7 | A1 | 25, -0.99 | 3, -0.09 |
| 143.1 | B1 | 83, -3.37 | 0, -0.01 |
| 143.5 | A2 | 85, -3.47 | 1, -0.03 |
| 145.0 | A1 | 78, -3.24 | 14, -0.43 |
| 150.3 | B2 | 71, -2.98 | 10, -0.30 |
| 159.8 | A1 | 62, -2.83 | 29, -0.96 |
| 166.2 | B2 | 83, -3.92 | 5, -0.19 |
| 177.0 | A1 | 75, -3.72 | 5, -0.19 |
| 186.3 | B2 | 86, -4.54 | 7, -0.27 |
| 194.8 | A2 | 92, -5.10 | 5, -0.19 |
| 199.7 | B1 | 90, -5.17 | 2, -0.10 |
| 199.7 | A1 | 89, -5.04 | 5, -0.20 |
| 208.5 | A2 | 92, -5.45 | 2, -0.09 |
| 209.0 | B1 | 84, -4.99 | 6, -0.27 |
| 212.5 | B1 | 95, -5.74 | 1, -0.03 |
| 216.1 | B2 | 84, -5.16 | 7, -0.31 |
| 217.0 | A1 | 89, -5.48 | 2, -0.11 |
| 220.5 | A2 | 88, -5.52 | 1, -0.07 |
| 229.4 | B2 | 95, -6.23 | 2, -0.11 |
| 234.7 | B1 | 97, -6.44 | 3, -0.12 |
| 235.3 | A2 | 97, -6.47 | 2, -0.11 |
| 241.6 | B2 | 86, -5.90 | 5, -0.27 |
| 252.9 | A1 | 95, -6.85 | 1, -0.06 |
| 259.7 | A1 | 88, -6.50 | 6, -0.31 |
| 264.1 | A2 | 89, -6.67 | 11, -0.59 |
| 264.5 | A1 | 95, -7.16 | 2, -0.13 |
| 265.1 | B1 | 89, -6.70 | 10, -0.57 |
| 269.9 | B2 | 89, -6.80 | 9, -0.54 |
| 280.0 | B2 | 93, -7.40 | 6, -0.37 |
| 291.4 | B2 | 94, -7.82 | 4, -0.22 |
| 291.8 | B1 | 81, -6.74 | 19, -1.14 |
| 292.0 | A2 | 82, -6.76 | 18, -1.13 |
| 293.8 | A1 | 87, -7.27 | 13, -0.80 |
| 302.1 | A1 | 80, -6.78 | 18, -1.15 |
| 303.5 | B2 | 86, -7.44 | 11, -0.69 |
| 316.8 | A1 | 91, -8.22 | 9, -0.61 |
| 318.9 | B2 | 92, -8.38 | 8, -0.52 |
| 321.2 | B2 | 94, -8.53 | 6, -0.37 |
| 327.3 | A1 | 95, -8.84 | 5, -0.31 |
| 330.1 | A1 | 95, -8.90 | 5, -0.31 |
| 336.9 | B2 | 90, -8.60 | 9, -0.59 |
| 356.6 | A1 | 81, -8.19 | 19, -1.40 |
| 364.1 | B2 | 80, -8.31 | 19, -1.44 |
| 375.1 | A1 | 79, -8.37 | 21, -1.64 |
| 377.8 | B2 | 77, -8.24 | 23, -1.79 |

For a small change of mass, or a mode that the element dominates, and unless the mode mixes with a near one of its own symmetry, a shift is close to ω[√(1 − s(1 − m/m′)) − 1], where m and m′ are the two masses and s is the element's share of the kinetic energy. That is exact for a diatomic molecule, and for any mode to first order in the change of mass. For the mode at 330 cm⁻¹ (A1) with ³⁴S that is 330.1 × [√(1 − 0.950 × 0.0562) − 1] = -8.93 cm⁻¹, against -8.90 from the whole matrix. The shifts are harmonic, and leave out the change of volume and the disorder of a mixture of isotopes.

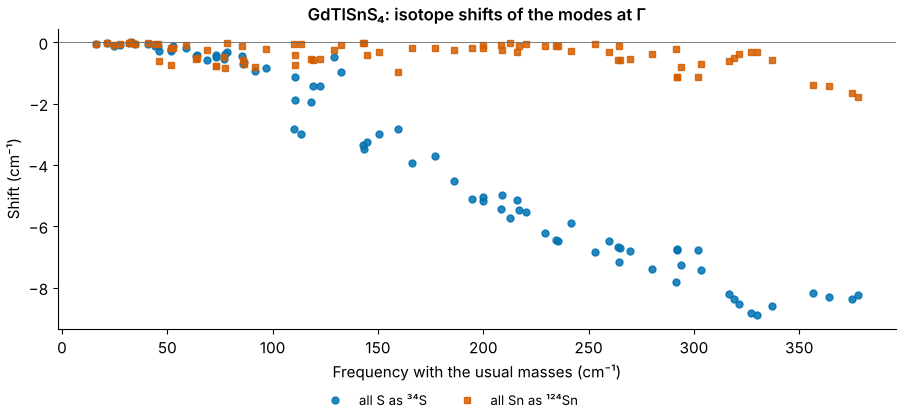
How far each real mode at Γ of polymorph S1 of GdTlSnS4 moves when all atoms of one element are given another isotope's mass.
